# Raman spectra of a single crystal: CoSn4S2N2O12, polymorph S6

The nominal charges in CoSn4S2N2O12 are Co +2, Sn +4, S +6, N -3 and O -2.

The modes are from r²SCAN+rVV10 with a Hubbard U of 4.58 eV on Co, and the response to a field from HSE06, in our DFT code. The log of the vibrations tells of the spins and the U.

A single crystal shows a mode's Raman tensor entry by entry. With the laser polarised along i and the analyser along j, a line's area goes as the square of the entry ij, summed over a degenerate mode's partners, times (ν₀ − ν)⁴ (n + 1)/ν, as in a powder. So turning the crystal sorts the lines by symmetry. The tensors are those calculated for the Raman spectrum, in the Cartesian axes of the relaxed cell, and are printed in its log.

The largest area is that of the mode at 108 cm⁻¹ (A′) in the geometry zz, where the squared entry is 1.3421 Å⁴/amu. With that as 100, at 532 nm and 300 K, the areas are:

| cm⁻¹ | Symmetry | xx | yy | zz | yz | xz | xy |
| --- | --- | --- | --- | --- | --- | --- | --- |
| 33.2 | A″ | 0.0 | 0.0 | 0.0 | 1.4 | 0.0 | 0.0 |
| 36.4 | A′ | 0.1 | 1.3 | 0.0 | 0.0 | 0.4 | 0.0 |
| 43.3 | A″ | 0.0 | 0.0 | 0.0 | 17.6 | 0.0 | 18.9 |
| 46.6 | A′ | 24.5 | 30.5 | 34.6 | 0.0 | 2.7 | 0.0 |
| 51.1 | A″ | 0.0 | 0.0 | 0.0 | 23.0 | 0.0 | 8.2 |
| 51.3 | A′ | 7.6 | 2.6 | 90.2 | 0.0 | 0.0 | 0.0 |
| 59.6 | A″ | 0.0 | 0.0 | 0.0 | 31.1 | 0.0 | 1.3 |
| 60.1 | A′ | 0.6 | 2.4 | 16.3 | 0.0 | 0.8 | 0.0 |
| 69.1 | A″ | 0.0 | 0.0 | 0.0 | 3.0 | 0.0 | 0.0 |
| 69.8 | A′ | 4.0 | 3.4 | 3.7 | 0.0 | 0.2 | 0.0 |
| 71.6 | A″ | 0.0 | 0.0 | 0.0 | 19.2 | 0.0 | 0.6 |
| 75.3 | A′ | 10.8 | 32.9 | 31.9 | 0.0 | 1.6 | 0.0 |
| 78.1 | A″ | 0.0 | 0.0 | 0.0 | 18.1 | 0.0 | 2.5 |
| 82.6 | A′ | 0.0 | 0.7 | 44.8 | 0.0 | 0.5 | 0.0 |
| 84.3 | A″ | 0.0 | 0.0 | 0.0 | 0.0 | 0.0 | 1.3 |
| 90.5 | A″ | 0.0 | 0.0 | 0.0 | 1.8 | 0.0 | 4.5 |
| 95.0 | A′ | 24.8 | 26.7 | 5.4 | 0.0 | 1.0 | 0.0 |
| 100.8 | A′ | 0.0 | 4.3 | 2.8 | 0.0 | 0.1 | 0.0 |
| 102.3 | A″ | 0.0 | 0.0 | 0.0 | 0.6 | 0.0 | 12.9 |
| 107.9 | A′ | 1.6 | 7.0 | 100.0 | 0.0 | 0.0 | 0.0 |
| 113.9 | A″ | 0.0 | 0.0 | 0.0 | 0.1 | 0.0 | 3.0 |
| 114.6 | A″ | 0.0 | 0.0 | 0.0 | 3.9 | 0.0 | 0.1 |
| 120.9 | A′ | 2.5 | 0.5 | 33.3 | 0.0 | 3.2 | 0.0 |
| 123.5 | A′ | 3.2 | 12.9 | 0.2 | 0.0 | 0.8 | 0.0 |
| 127.3 | A″ | 0.0 | 0.0 | 0.0 | 0.8 | 0.0 | 0.5 |
| 127.8 | A′ | 9.8 | 5.2 | 0.3 | 0.0 | 0.1 | 0.0 |
| 130.1 | A′ | 0.0 | 0.1 | 1.2 | 0.0 | 0.1 | 0.0 |
| 134.9 | A″ | 0.0 | 0.0 | 0.0 | 0.6 | 0.0 | 3.8 |
| 135.6 | A′ | 2.6 | 0.8 | 0.5 | 0.0 | 0.0 | 0.0 |
| 142.3 | A″ | 0.0 | 0.0 | 0.0 | 0.4 | 0.0 | 0.2 |
| 146.8 | A′ | 5.4 | 4.5 | 4.3 | 0.0 | 0.8 | 0.0 |
| 156.9 | A″ | 0.0 | 0.0 | 0.0 | 10.6 | 0.0 | 0.1 |
| 158.7 | A″ | 0.0 | 0.0 | 0.0 | 0.5 | 0.0 | 1.3 |
| 163.5 | A′ | 1.6 | 10.3 | 0.2 | 0.0 | 0.1 | 0.0 |
| 164.7 | A″ | 0.0 | 0.0 | 0.0 | 1.7 | 0.0 | 2.2 |
| 169.0 | A″ | 0.0 | 0.0 | 0.0 | 1.2 | 0.0 | 0.9 |
| 170.8 | A′ | 0.3 | 8.3 | 3.4 | 0.0 | 0.6 | 0.0 |
| 176.4 | A′ | 0.1 | 0.7 | 4.2 | 0.0 | 0.0 | 0.0 |
| 179.0 | A″ | 0.0 | 0.0 | 0.0 | 0.2 | 0.0 | 0.9 |
| 187.7 | A′ | 0.2 | 0.0 | 63.6 | 0.0 | 0.0 | 0.0 |
| 198.8 | A′ | 4.1 | 4.2 | 1.3 | 0.0 | 0.2 | 0.0 |
| 217.0 | A′ | 0.0 | 0.9 | 7.5 | 0.0 | 1.3 | 0.0 |
| 219.9 | A′ | 1.1 | 0.1 | 1.2 | 0.0 | 0.0 | 0.0 |
| 233.1 | A″ | 0.0 | 0.0 | 0.0 | 0.2 | 0.0 | 0.0 |
| 238.9 | A′ | 3.0 | 2.3 | 0.2 | 0.0 | 0.0 | 0.0 |
| 242.7 | A′ | 1.0 | 3.4 | 0.0 | 0.0 | 0.0 | 0.0 |
| 247.8 | A′ | 0.0 | 3.2 | 1.2 | 0.0 | 1.5 | 0.0 |
| 249.4 | A″ | 0.0 | 0.0 | 0.0 | 0.0 | 0.0 | 0.4 |
| 249.6 | A′ | 3.2 | 0.9 | 3.1 | 0.0 | 0.4 | 0.0 |
| 251.3 | A′ | 0.0 | 0.4 | 0.2 | 0.0 | 0.0 | 0.0 |
| 253.9 | A″ | 0.0 | 0.0 | 0.0 | 0.6 | 0.0 | 0.0 |
| 257.7 | A″ | 0.0 | 0.0 | 0.0 | 0.0 | 0.0 | 0.1 |
| 260.7 | A′ | 0.3 | 4.2 | 0.1 | 0.0 | 0.4 | 0.0 |
| 262.6 | A″ | 0.0 | 0.0 | 0.0 | 0.0 | 0.0 | 0.0 |
| 266.3 | A″ | 0.0 | 0.0 | 0.0 | 0.1 | 0.0 | 0.0 |
| 266.4 | A′ | 1.0 | 2.8 | 4.1 | 0.0 | 0.0 | 0.0 |
| 268.1 | A′ | 0.1 | 1.3 | 0.9 | 0.0 | 0.4 | 0.0 |
| 272.5 | A′ | 1.0 | 0.0 | 1.0 | 0.0 | 0.5 | 0.0 |
| 272.9 | A″ | 0.0 | 0.0 | 0.0 | 0.0 | 0.0 | 0.5 |
| 275.4 | A′ | 1.9 | 5.5 | 4.5 | 0.0 | 0.1 | 0.0 |
| 300.8 | A′ | 0.0 | 3.1 | 0.4 | 0.0 | 0.0 | 0.0 |
| 303.0 | A′ | 0.5 | 10.8 | 6.4 | 0.0 | 1.1 | 0.0 |
| 313.7 | A″ | 0.0 | 0.0 | 0.0 | 0.0 | 0.0 | 0.2 |
| 317.6 | A′ | 2.2 | 0.0 | 0.0 | 0.0 | 0.2 | 0.0 |
| 318.7 | A′ | 0.0 | 0.1 | 0.9 | 0.0 | 0.1 | 0.0 |
| 330.4 | A′ | 4.5 | 4.5 | 4.7 | 0.0 | 0.0 | 0.0 |
| 333.1 | A″ | 0.0 | 0.0 | 0.0 | 0.1 | 0.0 | 0.6 |
| 341.3 | A′ | 0.2 | 0.6 | 0.1 | 0.0 | 0.4 | 0.0 |
| 355.9 | A′ | 0.3 | 0.4 | 0.0 | 0.0 | 0.2 | 0.0 |
| 357.0 | A″ | 0.0 | 0.0 | 0.0 | 0.8 | 0.0 | 0.7 |
| 367.4 | A′ | 0.2 | 0.6 | 0.0 | 0.0 | 0.0 | 0.0 |
| 380.3 | A′ | 1.0 | 11.7 | 2.4 | 0.0 | 0.2 | 0.0 |
| 401.9 | A″ | 0.0 | 0.0 | 0.0 | 0.2 | 0.0 | 2.6 |
| 421.1 | A″ | 0.0 | 0.0 | 0.0 | 1.6 | 0.0 | 0.9 |
| 451.4 | A″ | 0.0 | 0.0 | 0.0 | 0.1 | 0.0 | 0.1 |
| 459.7 | A″ | 0.0 | 0.0 | 0.0 | 0.0 | 0.0 | 1.6 |
| 464.6 | A′ | 0.6 | 3.5 | 0.0 | 0.0 | 0.1 | 0.0 |
| 465.1 | A″ | 0.0 | 0.0 | 0.0 | 2.3 | 0.0 | 0.1 |
| 480.8 | A″ | 0.0 | 0.0 | 0.0 | 0.4 | 0.0 | 0.5 |
| 488.8 | A″ | 0.0 | 0.0 | 0.0 | 1.2 | 0.0 | 0.0 |
| 498.6 | A′ | 1.9 | 6.8 | 6.2 | 0.0 | 1.9 | 0.0 |
| 501.2 | A′ | 0.6 | 1.1 | 0.7 | 0.0 | 0.2 | 0.0 |
| 506.7 | A″ | 0.0 | 0.0 | 0.0 | 0.0 | 0.0 | 3.0 |
| 516.6 | A″ | 0.0 | 0.0 | 0.0 | 1.2 | 0.0 | 0.1 |
| 520.0 | A′ | 0.1 | 0.9 | 2.3 | 0.0 | 1.4 | 0.0 |
| 522.3 | A′ | 0.3 | 0.2 | 4.7 | 0.0 | 4.1 | 0.0 |
| 529.4 | A″ | 0.0 | 0.0 | 0.0 | 0.0 | 0.0 | 0.1 |
| 530.7 | A′ | 4.5 | 0.4 | 2.4 | 0.0 | 2.2 | 0.0 |
| 548.4 | A″ | 0.0 | 0.0 | 0.0 | 0.0 | 0.0 | 0.0 |
| 555.9 | A′ | 0.6 | 0.3 | 2.2 | 0.0 | 0.0 | 0.0 |
| 559.3 | A″ | 0.0 | 0.0 | 0.0 | 0.1 | 0.0 | 0.0 |
| 560.8 | A′ | 0.2 | 0.2 | 10.1 | 0.0 | 0.5 | 0.0 |
| 564.6 | A″ | 0.0 | 0.0 | 0.0 | 0.1 | 0.0 | 0.0 |
| 580.9 | A′ | 1.1 | 14.0 | 9.0 | 0.0 | 0.1 | 0.0 |
| 582.8 | A′ | 2.0 | 7.3 | 7.9 | 0.0 | 1.1 | 0.0 |
| 588.3 | A′ | 1.3 | 3.8 | 0.0 | 0.0 | 0.5 | 0.0 |
| 592.0 | A″ | 0.0 | 0.0 | 0.0 | 0.0 | 0.0 | 0.2 |
| 593.7 | A′ | 0.3 | 0.6 | 2.8 | 0.0 | 0.0 | 0.0 |
| 611.0 | A′ | 0.2 | 0.0 | 0.8 | 0.0 | 0.1 | 0.0 |
| 611.7 | A′ | 2.0 | 4.6 | 4.8 | 0.0 | 1.6 | 0.0 |
| 615.7 | A″ | 0.0 | 0.0 | 0.0 | 0.4 | 0.0 | 2.0 |
| 619.2 | A″ | 0.0 | 0.0 | 0.0 | 0.0 | 0.0 | 1.0 |
| 620.8 | A′ | 4.6 | 0.3 | 0.8 | 0.0 | 0.2 | 0.0 |
| 639.8 | A′ | 0.1 | 0.7 | 0.1 | 0.0 | 1.1 | 0.0 |
| 641.4 | A″ | 0.0 | 0.0 | 0.0 | 0.2 | 0.0 | 0.1 |
| 675.4 | A′ | 7.2 | 7.7 | 0.8 | 0.0 | 4.1 | 0.0 |
| 693.8 | A′ | 22.9 | 12.6 | 15.1 | 0.0 | 0.6 | 0.0 |
| 704.1 | A′ | 0.7 | 1.0 | 0.0 | 0.0 | 0.1 | 0.0 |
| 704.8 | A″ | 0.0 | 0.0 | 0.0 | 0.4 | 0.0 | 0.0 |
| 709.6 | A′ | 2.9 | 0.9 | 0.7 | 0.0 | 0.0 | 0.0 |
| 714.1 | A″ | 0.0 | 0.0 | 0.0 | 0.1 | 0.0 | 0.0 |
| 744.9 | A′ | 2.1 | 2.0 | 1.0 | 0.0 | 0.0 | 0.0 |
| 768.0 | A′ | 0.0 | 0.0 | 1.0 | 0.0 | 0.5 | 0.0 |
| 776.3 | A′ | 0.1 | 0.3 | 0.1 | 0.0 | 0.9 | 0.0 |
| 968.3 | A″ | 0.0 | 0.0 | 0.0 | 1.2 | 0.0 | 3.5 |
| 985.6 | A′ | 0.1 | 0.6 | 0.0 | 0.0 | 0.0 | 0.0 |
| 1036.2 | A′ | 12.0 | 12.2 | 5.2 | 0.0 | 0.4 | 0.0 |
| 1138.5 | A″ | 0.0 | 0.0 | 0.0 | 0.0 | 0.0 | 0.9 |
| 1150.6 | A′ | 2.2 | 15.2 | 15.1 | 0.0 | 0.0 | 0.0 |
| 1317.9 | A″ | 0.0 | 0.0 | 0.0 | 0.2 | 0.0 | 0.9 |
| 1325.2 | A′ | 0.3 | 0.0 | 5.2 | 0.0 | 0.6 | 0.0 |
| 2408.3 | A′ | 1.2 | 2.9 | 12.9 | 0.0 | 0.1 | 0.0 |
| 2408.6 | A′ | 0.4 | 0.2 | 4.7 | 0.0 | 0.5 | 0.0 |

The polar modes' values are for transverse waves, and a geometry that makes a longitudinal or an oblique wave would shift them.

The Raman tensors are static ones, which hold for a laser well below the crystal's electronic transitions. On its k-mesh, r²SCAN+rVV10+U gives a gap of 1.56 eV and a smallest direct gap of 1.85 eV. The HSE06 run for the field gives a gap of 2.06 eV on its own mesh. The laser's 2.33 eV is above every gap calculated here, so the crystal is likely to absorb the light and scatter it resonantly.

These gaps are only a guide to where absorption starts, since semilocal functionals tend to make gaps too small, a k-mesh can miss the band edges, and excitons are left out. The modes' frequencies and symmetries don't depend on the laser, but the strengths are those of scattering far from resonance, and a spectrum measured with this laser may have different ones.

A band gap doesn't give the energies of any transitions within the d shell of Co, which can lie below it. One near the laser's energy could change the lines' strengths.

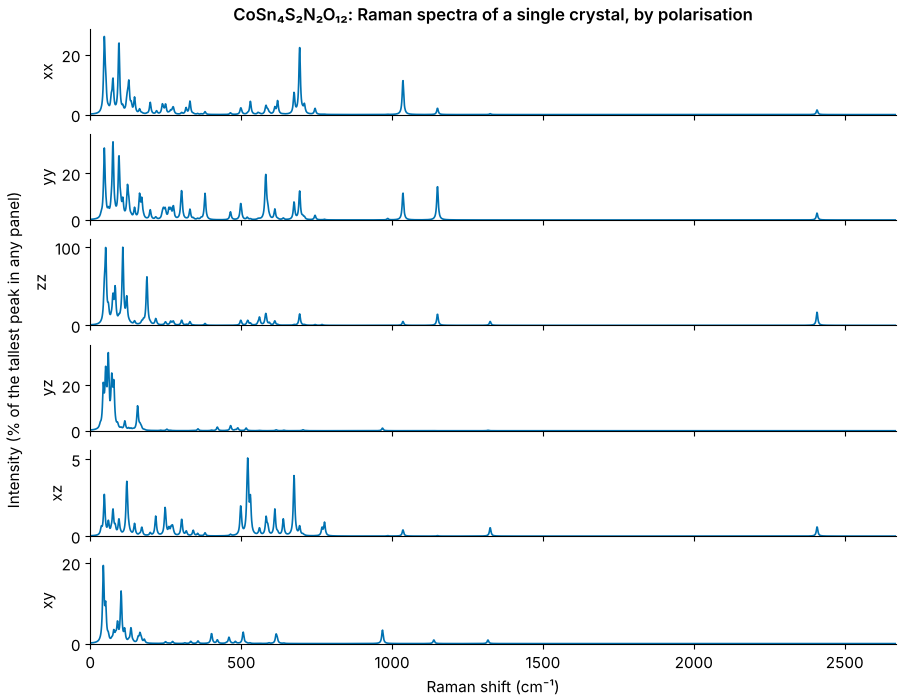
The Raman spectra of a single crystal of polymorph S6 of CoSn4S2N2O12 at 532 nm and 300 K, with resonance left out. Each panel's two letters are the Cartesian axes along which the incoming and the scattered light are polarised, and each has its own scale. Lines are drawn 6 cm⁻¹ wide.
